# The vibrations of BaSrMo3PbO9

The nominal charges in BaSrMo3PbO9 are Ba +2, Sr +2, Mo +4, Pb +2 and O -2. These are the harmonic vibrations of its low states, in a learned interatomic potential.

## S1, at 0.0 meV/atom

Harmonic phonons, in a supercell of 120 atoms: the mean frequency is 9.43 THz and the highest 20.48 THz.
At the few wave vectors tested for instability, no mode lies below 0.3i THz.
The zero-point energy is 58.5 meV/atom. The vibrational free energy is 21.9 meV/atom at 300 K and -215.4 at 900 K, with entropies of 2.86 and 5.86 k per atom.

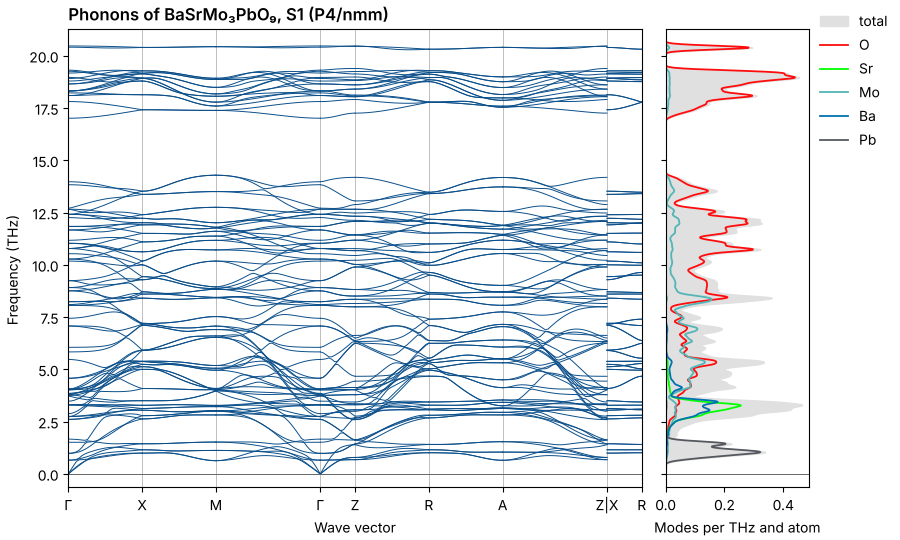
The phonon dispersion of S1, the lowest state, and its density of states by element, from finite displacements in a supercell of 960 atoms in the learned potential, with no splitting of longitudinal and transverse optical modes at Γ. No branch is imaginary. The top tenth of the frequency range, which ends near 20.5 THz, is 96% O by kinetic energy, and the lowest 15% of the modes are 43% Pb, 22% Sr and 19% Ba.

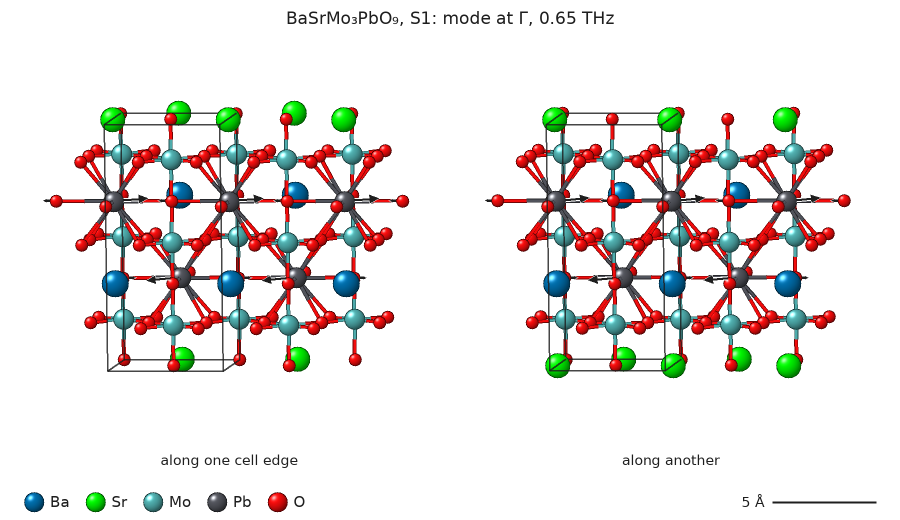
The lowest optical mode at Γ, in S1: 0.65 THz (22 cm⁻¹). By kinetic energy it is 97% Pb. The arrows give the atoms' displacements, much enlarged and seen along two edges of the cell. Those under 15% of the largest are left out.

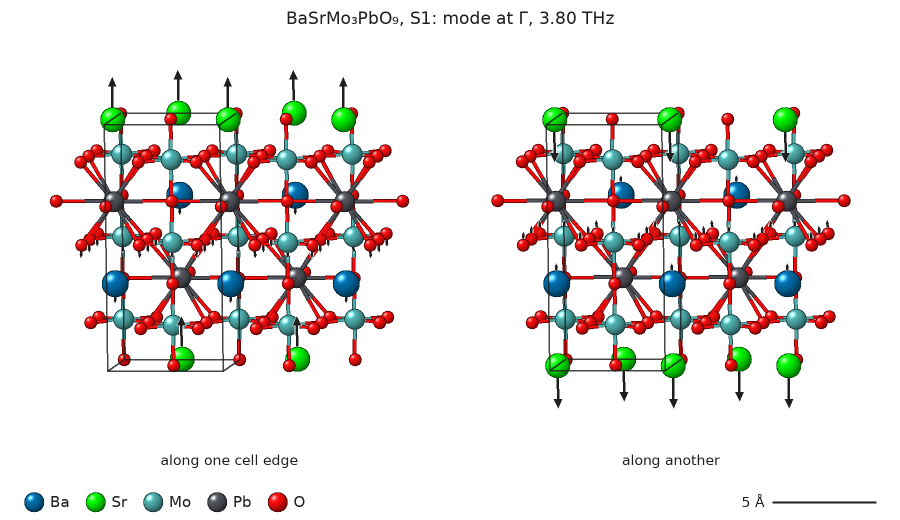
The mode at Γ in which Sr carries most of the motion, in S1: 3.80 THz (127 cm⁻¹). By kinetic energy it is 85% Sr. The arrows give the atoms' displacements, much enlarged and seen along two edges of the cell. Those under 15% of the largest are left out.

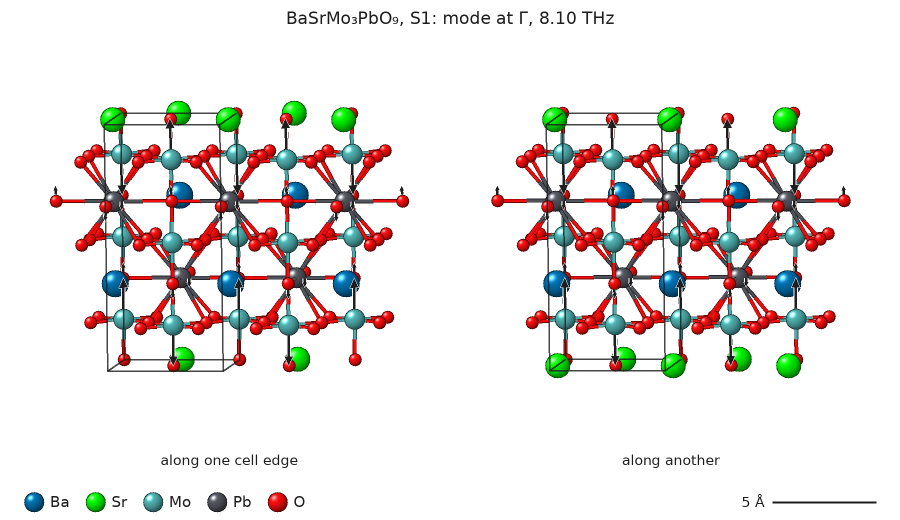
The mode at Γ in which Mo carries most of the motion, in S1: 8.10 THz (270 cm⁻¹). By kinetic energy it is 98% Mo. The arrows give the atoms' displacements, much enlarged and seen along two edges of the cell. Those under 15% of the largest are left out.

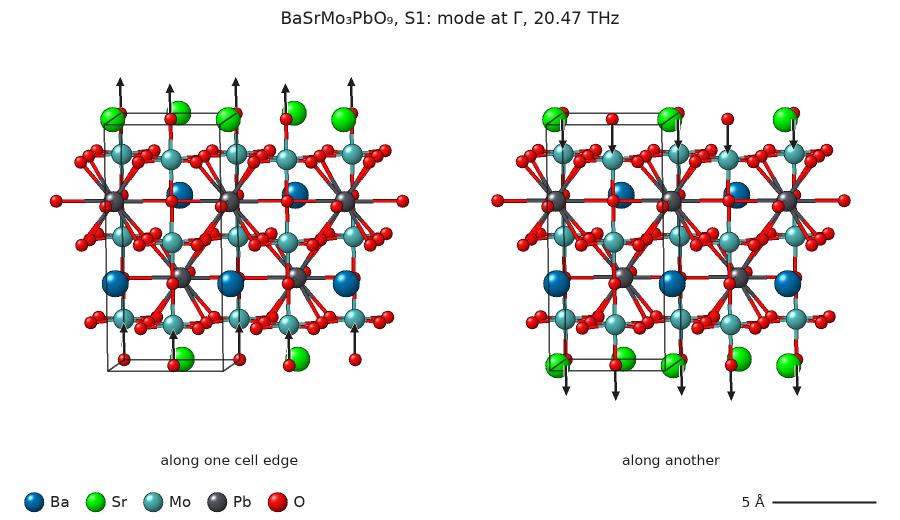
The highest mode at Γ, in S1: 20.47 THz (683 cm⁻¹). By kinetic energy it is 95% O. The arrows give the atoms' displacements, much enlarged and seen along two edges of the cell. Those under 15% of the largest are left out.
